# Growing a film: the amorphous limit and substrates: Li2Cr2AsBr5, polymorph S634

The nominal charges in Li2Cr2AsBr5 are Li +1, Cr +3, As -3 and Br -1.

Five copies of S1, of 100 atoms each, were melted in the learned potential at 1600 K, which is superheated and no melting point, and held there for 8 ps. Each liquid was relaxed as it stood, and also cooled from 1200 to 320 K at 27.5 K/ps and then relaxed.

To melt it, the crystal was expanded and heated in steps. The slowest element's mean square displacement in each step, as the median of the five, and then in each held liquid over its second half:
```
1200 K  1.35 Å²
1600 K  4.58 Å²
in the liquids: 8.3 5.8 11.3 11.8 5.9 Å²
```

Energies in meV/atom at 0 K. Strongest Bragg peak (S1 has 1.00; above 0.5 not counted as a glass). Share of the nominal anions bonded to another one.
```
melt  quench   E - E(S1)  V/V(S1)  Bragg peak  paired anions
   1  at once      +79.4     1.12        0.22           0.17
   2  at once      +74.9     1.09        0.28           0.17
   3  at once      +73.4     1.11        0.30           0.17
   4  at once      +82.1     1.12        0.18           0.17
   5  at once      +78.7     1.09        0.29           0.18
   1  cooled       +50.5     1.12        0.44           0.15
   2  cooled       +57.2     1.12        0.26           0.15
   3  cooled       +53.6     1.09        0.31           0.17
   4  cooled       +57.6     1.11        0.18           0.15
   5  cooled       +44.3     1.10        0.30           0.17
at once: 5 glasses, lowest +73.4, mean +77.7, standard deviation 3.5
cooled: 5 glasses, lowest +44.3, mean +52.6, standard deviation 5.5
```

The samples are small and were cooled in picoseconds, so a real amorphous film would lie lower, and the limit is an upper bound. The standard deviation is between melts, and leaves out the error of the potential. Only lattices were compared, with nothing calculated of the interface or of reactions at it. Matches in large cells often arise by chance.

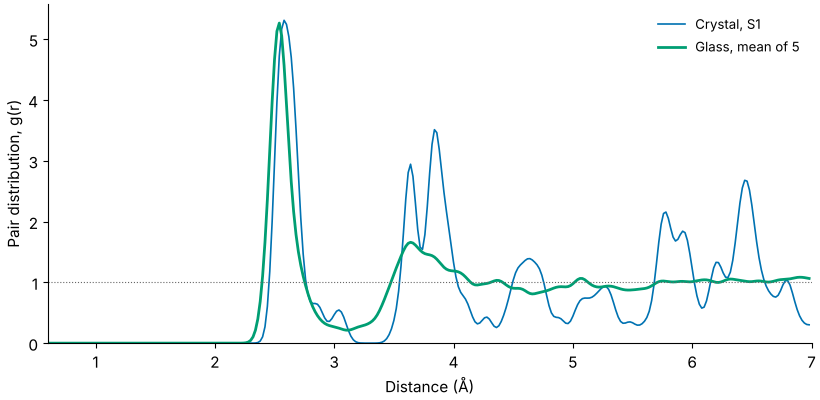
The pair distribution of all atoms in S1 and in the cooled glasses, broadened by 0.05 Å.

Each close polymorph's matches follow. Planes are indexed in the conventional cell on the first line, and a positive strain stretches the film.

```
S634: P1, a b c 6.341 7.992 10.028, angles 76.5 71.8 89.7, from DFT
substrate  face        film plane  cells, film:substrate  area (Å²)  film's strains (%)
KCl        (0 0 1)     (0 1 0)                       1:3       58.2  -1.59 -2.07
AlN        (0 0 0 1)   (0 1 1)                       1:8       66.6  -0.76 -2.27
TiO2       (0 0 1)     (0 1 0)                       1:3       63.0  +2.37 +1.87
MgF2       (0 0 1)     (0 1 0)                       1:3       63.3  +2.64 +2.14
LiF        (0 0 1)     (1 0 1)                      1:10       79.1  +2.48 -1.34
Au         (1 1 1)     (0 0 1)                      2:14      102.1  +2.30 -1.57
substrates that match: 6 of 29
```

```
S11: P1, a b c 8.348 10.378 17.723, angles 74.1 78.9 70.9, from DFT
substrate  face        film plane  cells, film:substrate  area (Å²)  film's strains (%)
SiC        (0 0 0 1)   (0 0 1)                      1:10       81.8  +2.77 -2.73
substrates that match: 1 of 29
```

```
S8: P-1, a b c 8.343 10.372 17.079, angles 91.0 95.8 109.1, from DFT
substrate  face        film plane  cells, film:substrate  area (Å²)  film's strains (%)
SiC        (0 0 0 1)   (0 0 1)                      1:10       81.8  +2.82 -2.67
substrates that match: 1 of 29
```

```
S15: Cm, a b c 20.918 3.659 13.106, angles 90.0 105.2 90.0, from DFT
substrate  face        film plane  cells, film:substrate  area (Å²)  film's strains (%)
Pt         (1 1 1)     (2 0 -1)                     2:16      106.9  +1.44 -0.38
substrates that match: 1 of 29
```

```
F2: C2/m, a b c 20.961 3.661 15.384, angles 90.0 126.3 90.0, from DFT, at this ordering's positions with shared sites taken as one
substrate  face        film plane  cells, film:substrate  area (Å²)  film's strains (%)
MgO        (1 1 0)     (1 0 0)                       2:9      111.5  -0.01 -0.98
Pt         (1 1 1)     (1 0 0)                      2:17      113.6  +2.15 -1.27
substrates that match: 2 of 29
```

```
S7: P2_1/m, a b c 7.476 3.657 17.847, angles 90.0 97.7 90.0, from DFT
substrates that match: 0 of 29
```

```
S9: P2_1/m, a b c 7.479 3.658 17.698, angles 90.0 94.4 90.0, from DFT
substrates that match: 0 of 29
```

```
F1: Pm, a b c 7.462 3.652 17.544, angles 90.0 94.1 90.0, from DFT, at this ordering's positions with shared sites taken as one
substrates that match: 0 of 29
```

```
S12: Cm, a b c 20.979 3.658 13.404, angles 90.0 111.2 90.0, from DFT
substrate  face        film plane  cells, film:substrate  area (Å²)  film's strains (%)
MgO        (1 1 0)     (2 0 -1)                      2:8       99.2  +1.67 -2.78
Pt         (1 1 1)     (2 0 -1)                     2:15      100.2  +2.93 -2.90
substrates that match: 2 of 29
```

```
F3: P2_1/m, a b c 7.642 3.661 17.086, angles 90.0 92.0 90.0, from DFT, at this ordering's positions with shared sites taken as one
substrates that match: 0 of 29
```

```
S13: Pm, a b c 7.640 3.662 17.178, angles 90.0 92.6 90.0, from DFT
substrates that match: 0 of 29
```

Those substrates' conventional cells, in Å, as relaxed in r²SCAN+rVV10:
```
KCl      Fm-3m     6.230 6.230 6.230
AlN      P6_3mc    3.101 3.101 4.969
TiO2     P4_2/mnm  4.583 4.583 2.951
MgF2     P4_2/mnm  4.595 4.595 3.030
LiF      Fm-3m     3.977 3.977 3.977
Au       Fm-3m     4.103 4.103 4.103
SiC      P6_3mc    3.074 3.074 10.063
Pt       Fm-3m     3.929 3.929 3.929
MgO      Fm-3m     4.187 4.187 4.187
```
